# Local structure and the atoms' vibrations: Y12ZnSn4, polymorph F1

Y12ZnSn4 is treated as an alloy, with no charges.

The phonons here are calculated in the learned interatomic potential that was used for the structure search.

Total scattering and X-ray absorption fine structure see distances between atoms, blurred by vibration. Neighbours tend to move together, so the blur is less than their separate motions would give. For two atoms joined by the unit vector d, the mean square relative displacement is σ² = d·U₁·d + d·U₂·d − 2⟨(d·u₁)(d·u₂)⟩, where U is an atom's own mean square displacement and the last term is summed over all the phonons with their phases.

Polymorph F1 is an ensemble of orderings, and the values are those of ordering F1-1 (C2/m, 17 atoms) alone. It stands for 95% of the weight at 300 K, which is its own and that of any other orderings that weren't calculated and are assigned to it. It is periodic, so disorder among the sites isn't included.

## Polymorph F1

The phonons are the learned potential's, from a supercell of 1564 atoms and a mesh of 10×10×10 wave vectors. Distances are those of its static structure, with no thermal expansion.

### Near contacts

Each row is a set of contacts that symmetry makes equal, in the first shell of its two elements. Two elements are listed if their shortest distance is within 1.25 times the larger of their nearest-neighbour distances. A shell ends at the widest gap in their distances that begins within 1.35 times the shortest. σ² is in Å². The last column is the share of the two atoms' separate motion at 300 K that their moving together removes.

| Pair | Length (Å) | In the primitive cell | σ² at 20 K | σ² at 100 K | σ² at 200 K | σ² at 300 K | σ² at 450 K | σ² at 600 K | Correlation |
| --- | --- | --- | --- | --- | --- | --- | --- | --- | --- |
| Y–Zn | 3.097 | 4 | 0.0036 | 0.0054 | 0.0094 | 0.0136 | 0.0201 | 0.0267 | 48% |
| Y–Zn | 3.262 | 4 | 0.0047 | 0.0086 | 0.0157 | 0.0231 | 0.0343 | 0.0457 | 31% |
| Zn–Sn | 3.331 | 2 | 0.0043 | 0.0081 | 0.0149 | 0.0220 | 0.0327 | 0.0435 | 6% |
| Zn–Sn | 3.951 | 2 | 0.0043 | 0.0078 | 0.0142 | 0.0210 | 0.0312 | 0.0414 | 16% |
| Y–Y | 3.390 | 2 | 0.0028 | 0.0040 | 0.0068 | 0.0098 | 0.0145 | 0.0192 | 55% |
| Y–Y | 3.424 | 2 | 0.0028 | 0.0041 | 0.0070 | 0.0101 | 0.0149 | 0.0198 | 47% |
| Y–Y | 3.440 | 4 | 0.0027 | 0.0038 | 0.0064 | 0.0092 | 0.0135 | 0.0179 | 41% |
| Y–Y | 3.459 | 1 | 0.0029 | 0.0040 | 0.0068 | 0.0099 | 0.0146 | 0.0193 | 50% |
| Y–Y | 3.496 | 4 | 0.0028 | 0.0040 | 0.0068 | 0.0098 | 0.0145 | 0.0192 | 43% |
| Y–Y | 3.558 | 4 | 0.0029 | 0.0043 | 0.0074 | 0.0107 | 0.0157 | 0.0209 | 42% |
| Y–Y | 3.561 | 4 | 0.0031 | 0.0047 | 0.0080 | 0.0117 | 0.0173 | 0.0229 | 44% |
| Y–Y | 3.561 | 2 | 0.0032 | 0.0050 | 0.0087 | 0.0127 | 0.0188 | 0.0249 | 37% |
| Y–Y | 3.576 | 2 | 0.0028 | 0.0041 | 0.0070 | 0.0101 | 0.0149 | 0.0198 | 34% |
| Y–Y | 3.594 | 4 | 0.0030 | 0.0045 | 0.0077 | 0.0111 | 0.0164 | 0.0218 | 37% |
| Y–Y | 3.691 | 2 | 0.0032 | 0.0049 | 0.0086 | 0.0125 | 0.0185 | 0.0246 | 28% |
| Y–Y | 3.692 | 4 | 0.0031 | 0.0047 | 0.0081 | 0.0117 | 0.0173 | 0.0230 | 29% |
| Y–Y | 3.709 | 4 | 0.0031 | 0.0048 | 0.0084 | 0.0122 | 0.0181 | 0.0240 | 30% |
| Y–Y | 3.716 | 4 | 0.0033 | 0.0055 | 0.0096 | 0.0141 | 0.0209 | 0.0278 | 26% |
| Y–Y | 3.744 | 4 | 0.0034 | 0.0057 | 0.0102 | 0.0149 | 0.0220 | 0.0293 | 27% |
| Y–Y | 3.882 | 4 | 0.0034 | 0.0056 | 0.0099 | 0.0145 | 0.0216 | 0.0286 | 20% |
| Y–Sn | 3.047 | 4 | 0.0021 | 0.0026 | 0.0042 | 0.0060 | 0.0088 | 0.0117 | 58% |
| Y–Sn | 3.072 | 4 | 0.0021 | 0.0027 | 0.0044 | 0.0062 | 0.0091 | 0.0121 | 60% |
| Y–Sn | 3.140 | 4 | 0.0022 | 0.0029 | 0.0048 | 0.0068 | 0.0100 | 0.0132 | 50% |
| Y–Sn | 3.191 | 4 | 0.0024 | 0.0034 | 0.0056 | 0.0081 | 0.0120 | 0.0159 | 50% |
| Y–Sn | 3.193 | 4 | 0.0024 | 0.0034 | 0.0056 | 0.0081 | 0.0120 | 0.0159 | 50% |
| Y–Sn | 3.212 | 4 | 0.0025 | 0.0035 | 0.0060 | 0.0087 | 0.0128 | 0.0169 | 41% |
| Y–Sn | 3.243 | 2 | 0.0028 | 0.0042 | 0.0072 | 0.0105 | 0.0155 | 0.0206 | 45% |
| Y–Sn | 3.251 | 2 | 0.0027 | 0.0041 | 0.0070 | 0.0102 | 0.0151 | 0.0200 | 39% |
| Y–Sn | 3.377 | 4 | 0.0032 | 0.0053 | 0.0095 | 0.0140 | 0.0207 | 0.0275 | 30% |
| Y–Sn | 3.424 | 4 | 0.0031 | 0.0052 | 0.0092 | 0.0135 | 0.0200 | 0.0266 | 31% |
| Sn–Sn | 3.020 | 1 | 0.0023 | 0.0036 | 0.0062 | 0.0091 | 0.0134 | 0.0178 | 43% |

Where a shell is narrow, a measurement sees its thermal σ² and the static variance of its lengths added together. By kind, and split at any gap of over 0.2 Å, these are:

| Pair | Contacts in the primitive cell | Mean length (Å) | Static variance (Å²) | Thermal σ² at 20 K (Å²) | At 300 K | Range of lengths (Å) | Range of σ² at 300 K |
| --- | --- | --- | --- | --- | --- | --- | --- |
| Y–Zn | 8 | 3.179 | 0.0068 | 0.0042 | 0.0184 | 3.097 to 3.262 | 0.0136 to 0.0231 |
| Zn–Sn from 3.33 Å | 2 | 3.331 | 0.0000 | 0.0043 | 0.0220 | 3.331 to 3.331 | 0.0220 to 0.0220 |
| Zn–Sn from 3.95 Å | 2 | 3.951 | 0.0000 | 0.0043 | 0.0210 | 3.951 to 3.951 | 0.0210 to 0.0210 |
| Y–Y | 51 | 3.614 | 0.0172 | 0.0031 | 0.0118 | 3.390 to 3.882 | 0.0092 to 0.0149 |
| Y–Sn | 36 | 3.211 | 0.0140 | 0.0025 | 0.0091 | 3.047 to 3.424 | 0.0060 to 0.0140 |
| Sn–Sn | 1 | 3.020 | 0.0000 | 0.0023 | 0.0091 | 3.020 to 3.020 | 0.0091 to 0.0091 |

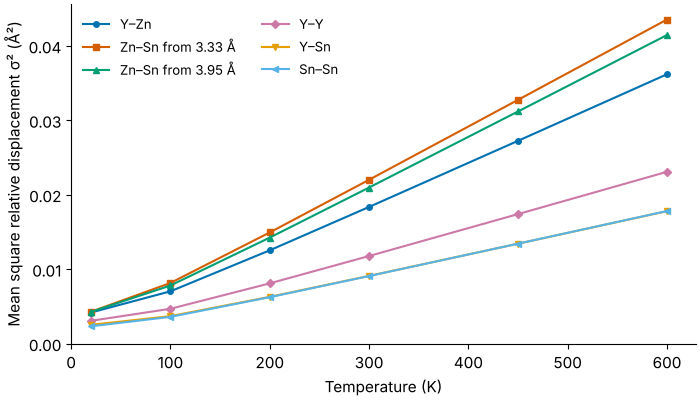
The mean σ² of each kind of near contact in F1. A stiff bond has a small value that rises slowly.

### Pair distribution

Every pair within 13.5 Å adds a Gaussian of variance σ² at its distance. With ρᵢⱼ(r) the pairs of two elements per Å and per atom, each counted from both of its atoms, ρ the atoms per Å³ and w an element's weight, G(r) = Σ wᵢ·wⱼ·ρᵢⱼ(r)/(⟨w⟩²·r) − 4πr·ρ. Here ρ = 1/28.369. For X-rays w is taken as the atomic number, and for neutrons it is the natural element's scattering length in pymatgen's table. At 300 K, in 1/Å²:

| r (Å) | X-rays | neutrons |
| --- | --- | --- |
| 1.20 | −0.53 | −0.53 |
| 1.30 | −0.58 | −0.58 |
| 1.40 | −0.62 | −0.62 |
| 1.50 | −0.66 | −0.66 |
| 1.60 | −0.71 | −0.71 |
| 1.70 | −0.75 | −0.75 |
| 1.80 | −0.80 | −0.80 |
| 1.90 | −0.84 | −0.84 |
| 2.00 | −0.89 | −0.89 |
| 2.10 | −0.93 | −0.93 |
| 2.20 | −0.97 | −0.97 |
| 2.30 | −1.02 | −1.02 |
| 2.40 | −1.06 | −1.06 |
| 2.50 | −1.11 | −1.11 |
| 2.60 | −1.15 | −1.15 |
| 2.70 | −1.19 | −1.19 |
| 2.80 | −1.19 | −1.20 |
| 2.90 | −0.78 | −0.88 |
| 3.00 | 1.11 | 0.66 |
| 3.10 | 3.26 | 2.45 |
| 3.20 | 3.41 | 2.63 |
| 3.30 | 2.34 | 1.98 |
| 3.40 | 2.24 | 2.44 |
| 3.50 | 2.52 | 3.16 |
| 3.60 | 2.11 | 2.93 |
| 3.70 | 1.25 | 1.95 |
| 3.80 | 0.16 | 0.59 |
| 3.90 | −0.74 | −0.56 |
| 4.00 | −1.24 | −1.17 |
| 4.10 | −1.37 | −1.29 |
| 4.20 | −1.24 | −1.12 |
| 4.30 | −1.11 | −1.02 |
| 4.40 | −1.04 | −1.13 |
| 4.50 | −1.02 | −1.27 |
| 4.60 | −1.24 | −1.41 |
| 4.70 | −1.52 | −1.52 |
| 4.80 | −1.63 | −1.56 |
| 4.90 | −1.44 | −1.39 |
| 5.00 | −0.81 | −0.77 |
| 5.10 | 0.06 | 0.07 |
| 5.20 | 0.58 | 0.49 |
| 5.30 | 0.50 | 0.29 |
| 5.40 | 0.21 | −0.08 |
| 5.50 | 0.05 | −0.25 |
| 5.60 | 0.07 | −0.13 |
| 5.70 | 0.72 | 0.66 |
| 5.80 | 1.56 | 1.66 |
| 5.90 | 1.52 | 1.75 |
| 6.00 | 0.87 | 1.12 |
| 6.10 | 0.50 | 0.52 |
| 6.20 | 0.53 | 0.27 |
| 6.30 | 0.64 | 0.31 |
| 6.40 | 0.83 | 0.53 |
| 6.50 | 0.76 | 0.63 |
| 6.60 | 0.29 | 0.44 |
| 6.70 | −0.10 | 0.20 |
| 6.80 | −0.31 | 0.00 |
| 6.90 | −0.49 | −0.17 |
| 7.00 | −0.45 | −0.03 |
| 7.10 | −0.04 | 0.43 |
| 7.20 | 0.02 | 0.33 |
| 7.30 | −0.73 | −0.69 |
| 7.40 | −1.50 | −1.65 |
| 7.50 | −1.76 | −1.99 |
| 7.60 | −1.90 | −2.07 |
| 7.70 | −1.86 | −1.94 |
| 7.80 | −1.13 | −1.26 |
| 7.90 | 0.03 | −0.25 |
| 8.00 | 0.66 | 0.37 |

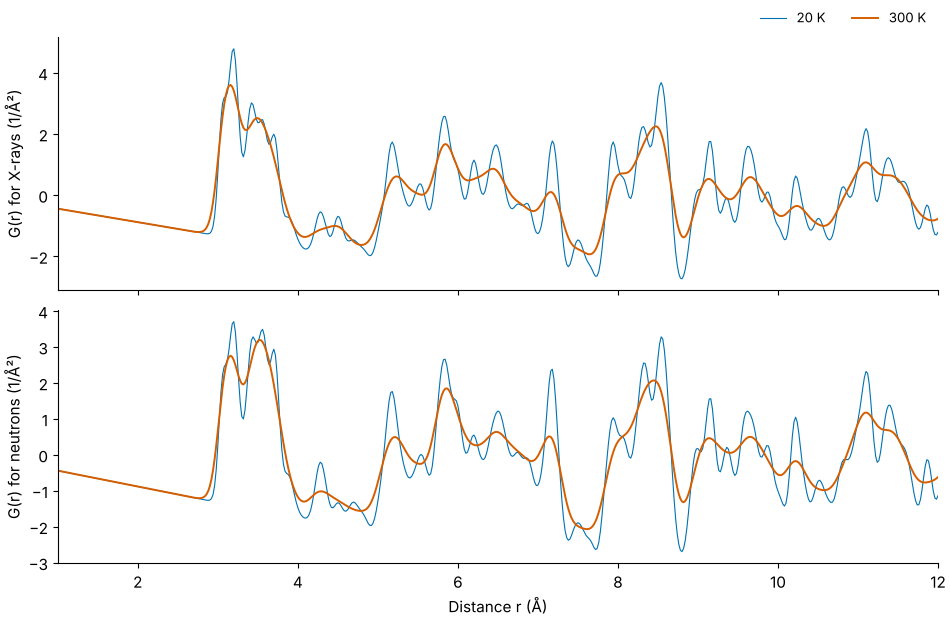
The reduced pair distribution function of F1 at 20 and 300 K, weighted for X-rays and for neutrons. The peaks' widths come from harmonic vibration alone, with no instrument's blur.

### Kinetic energies and isotopes

An atom's kinetic energy K is half of its share of every mode's energy, and its mean force constant is its mass times its mean square angular frequency. K exceeds the classical 3kT/2 by an amount that, when hot, goes as the force constant over the mass, so among one element's sites the stiffest draws the heavy isotopes most. Modes too soft to count elsewhere are given their classical energy here. For a nominal isotope one unit heavier than the element's mean mass m, whether or not it has one, ln β = (K/kT − 3/2)/(m + 1), to first order in the mass. For the first site below at 300 K that is (39.580/25.852 − 1.5)/(65.38 + 1) = 0.47×10⁻³. Between two phases at equilibrium the difference of their 1000 ln β is the vibrational part of the fractionation, per thousand. In the heaviest elements the nucleus's size matters more.

| Element | Atoms | Nearest neighbour (Å) | K at 20 K (meV) | K at 300 K | K at 600 K | Force constant (N/m) | 1000 ln β at 300 K | At 600 K |
| --- | --- | --- | --- | --- | --- | --- | --- | --- |
| Zn | 1 | 3.097 | 9.247 | 39.580 | 77.959 | 42 | 0.47 | 0.12 |
| Y | 4 | 3.072 | 11.229 | 39.954 | 78.148 | 84 | 0.51 | 0.13 |
| Y | 4 | 3.047 | 11.249 | 39.972 | 78.157 | 85 | 0.51 | 0.13 |
| Y | 2 | 3.191 | 11.311 | 39.949 | 78.145 | 83 | 0.50 | 0.13 |
| Y | 2 | 3.140 | 11.943 | 40.089 | 78.216 | 93 | 0.56 | 0.14 |
| Sn | 2 | 3.020 | 11.837 | 40.123 | 78.234 | 128 | 0.43 | 0.11 |
| Sn | 2 | 3.193 | 9.809 | 39.675 | 78.007 | 85 | 0.29 | 0.07 |

## Limits

As a test, six supercells were drawn from the harmonic phonons' own distribution of displacements, with zero-point motion. This is the rms force that the harmonic constants miss in them, as a share of the whole, at the first of 100, 300 and 600 K where it passes 40%. The test's supercell is smaller than the phonons', and has harmonic constants of its own. A large share need not shift an element's mean frequency much.

| T (K) | All atoms of F1 | Zn | Y | Sn |
| --- | --- | --- | --- | --- |
| 600 | 26% | 40% | 25% | 27% |

The motion is harmonic, so the peaks are symmetric. These values have no error bar of their own. For Zn in F1 40% of the rms force isn't harmonic at 600 K, so that element's motion is rough from there.
